# The melt: density, structure, diffusion, conductivity and viscosity: Th4Sc2Pd2O13, polymorph F3

The nominal charges in Th4Sc2Pd2O13 are Th +4, Sc +3, Pd +2 and O -2.

Classical molecular dynamics of the melt in the open learned potential PET-MAD (pet-mad-s v1.6.0), which learned r²SCAN, with diffusion from mean squared displacements and viscosity from the Green–Kubo relation. A melt has no memory of a polymorph, so this holds for the composition. The box holds 126 atoms for 41 ps, so the melt cannot part into two liquids or lose a gas as a real one might, and diffusion in so small a box is somewhat too slow. The nuclei are classical, and the potential has no explicit electrons. PET-MAD has no spin–orbit coupling, and no bar covers that. The atomic mass is taken as 232 for Th, and the heat and damage of radioactive decay are left out.

A box of 126 atoms was melted at 2680 K and drawn out into a cube. Copies were run at 1.05, 1.2 and 1.35 times 2330 K, a working value that was set from the runs on polymorph F3 and is not a melting point. Each settled for 6 ps and was measured for 10 ps at zero pressure, and then ran for 25 ps at its mean volume with a weak thermostat. The time step was 2 fs.

A run is left out if it swelled to over 2.5 times the volume of the crystal at rest, as when something boils off, or if its volume drifted steadily by over 6% from the first three tenths of the measured stretch to the last three. So is any run hotter than one that swelled.

| T (K) | Volume over the crystal's | Drift (%) | Kept |
| --- | --- | --- | --- |
| 2450 | 1.20 ± 0.02 | 0.9 | yes |
| 2800 | 1.26 ± 0.01 | 1.2 | yes |
| 3150 | 1.27 ± 0.02 | 2.5 | yes |

## Density and heat capacity

The enthalpy is measured from the crystal at rest, whose volume is 13.44 Å³ per atom. Errors are from five blocks, and are doubled, since a melt's blocks are correlated. The density is 1.66054 × 68.519/V, where 68.519 is the mean atomic mass.

| T set (K) | T found (K) | Enthalpy (meV/atom) | V (Å³/atom) | Density (g/cm³) |
| --- | --- | --- | --- | --- |
| 2450 | 2547 | 945.2 ± 16.3 | 16.13 ± 0.25 | 7.053 ± 0.109 |
| 2800 | 2764 | 1044.1 ± 37.9 | 16.97 ± 0.12 | 6.703 ± 0.047 |
| 3150 | 3078 | 1152.1 ± 27.9 | 17.06 ± 0.22 | 6.669 ± 0.084 |

A melt that is still settling, or boiling, shows a drift. These are successive tenths of each measured stretch, as the enthalpy and V.

| Tenth | 2450 K | 2800 K | 3150 K |
| --- | --- | --- | --- |
| 1 | 951.2, 16.27 | 961.7, 16.84 | 1228.6, 17.21 |
| 2 | 964.9, 15.86 | 989.8, 17.04 | 1179.1, 16.78 |
| 3 | 944.9, 16.06 | 1010.2, 16.55 | 1145.4, 16.53 |
| 4 | 943.4, 16.05 | 1055.4, 17.05 | 1111.5, 17.11 |
| 5 | 982.0, 16.11 | 1058.5, 17.25 | 1129.8, 17.42 |
| 6 | 953.4, 15.84 | 1059.7, 16.84 | 1138.8, 17.02 |
| 7 | 925.5, 16.48 | 1076.4, 17.11 | 1149.5, 16.72 |
| 8 | 941.6, 16.76 | 1087.8, 17.20 | 1169.0, 17.02 |
| 9 | 931.0, 15.87 | 1086.3, 16.72 | 1135.5, 17.38 |
| 10 | 913.9, 16.01 | 1055.3, 17.12 | 1133.7, 17.40 |

A straight line's slope is Σ (T − T̄) y / Σ (T − T̄)², with the temperatures found, and its error is from the points' errors or their scatter, whichever is larger. With y = ln V the expansion is 14.09/142549 = 99 ± 60 × 10⁻⁶/K, and with y the enthalpy the heat capacity is 55083/142549 = 0.3864 meV/K per atom, or 4.48 ± 0.73 k.

## Structure

g(r) is the density of one element's atoms at a distance r from another's, over their mean density. It was gathered in steps of 0.05 Å, and is printed in steps of 0.1 Å from the first that isn't empty.

At 2450 K:

| r (Å) | O–O | O–Sc | O–Pd | O–Th | Sc–Sc | Sc–Pd | Sc–Th | Pd–Pd | Pd–Th | Th–Th |
| --- | --- | --- | --- | --- | --- | --- | --- | --- | --- | --- |
| 1.35 | 0.01 | 0 | 0 | 0 | 0 | 0 | 0 | 0 | 0 | 0 |
| 1.45 | 0 | 0 | 0 | 0 | 0 | 0 | 0 | 0 | 0 | 0 |
| 1.55 | 0 | 0 | 0 | 0 | 0 | 0 | 0 | 0 | 0 | 0 |
| 1.65 | 0 | 0.06 | 0.02 | 0 | 0 | 0 | 0 | 0 | 0 | 0 |
| 1.75 | 0 | 0.62 | 0.35 | 0 | 0 | 0 | 0 | 0 | 0 | 0 |
| 1.85 | 0 | 2.33 | 2.00 | 0.04 | 0 | 0 | 0 | 0 | 0 | 0 |
| 1.95 | 0 | 4.47 | 3.59 | 0.50 | 0 | 0 | 0 | 0 | 0 | 0 |
| 2.05 | 0.01 | 4.65 | 3.87 | 1.64 | 0 | 0 | 0 | 0 | 0 | 0 |
| 2.15 | 0.04 | 3.70 | 2.79 | 3.17 | 0 | 0 | 0 | 0 | 0 | 0 |
| 2.25 | 0.12 | 2.61 | 1.77 | 3.82 | 0 | 0 | 0 | 0.07 | 0 | 0 |
| 2.35 | 0.32 | 1.70 | 1.02 | 3.59 | 0 | 0.06 | 0 | 0.25 | 0 | 0 |
| 2.45 | 0.61 | 1.20 | 0.71 | 3.02 | 0 | 0.15 | 0 | 1.13 | 0.03 | 0 |
| 2.55 | 0.94 | 0.90 | 0.64 | 2.36 | 0 | 0.33 | 0 | 1.53 | 0.08 | 0 |
| 2.65 | 1.32 | 0.64 | 0.42 | 1.57 | 0.05 | 0.86 | 0 | 2.14 | 0.14 | 0 |
| 2.75 | 1.58 | 0.43 | 0.53 | 1.15 | 0.09 | 1.23 | 0.01 | 2.97 | 0.34 | 0 |
| 2.85 | 1.73 | 0.39 | 0.52 | 0.87 | 0.44 | 1.18 | 0.01 | 2.11 | 0.68 | 0 |
| 2.95 | 1.75 | 0.37 | 0.47 | 0.69 | 1.01 | 1.50 | 0.07 | 2.28 | 0.90 | 0 |
| 3.05 | 1.73 | 0.42 | 0.49 | 0.53 | 1.49 | 1.59 | 0.26 | 2.20 | 1.24 | 0 |
| 3.15 | 1.59 | 0.35 | 0.58 | 0.44 | 1.93 | 1.80 | 0.48 | 1.94 | 1.62 | 0.02 |
| 3.25 | 1.42 | 0.43 | 0.61 | 0.43 | 1.96 | 1.60 | 1.18 | 1.66 | 1.95 | 0.03 |
| 3.35 | 1.31 | 0.42 | 0.71 | 0.41 | 1.81 | 1.43 | 1.89 | 1.43 | 1.94 | 0.27 |
| 3.45 | 1.19 | 0.49 | 0.78 | 0.40 | 2.37 | 1.32 | 2.25 | 1.77 | 1.83 | 0.67 |
| 3.55 | 1.08 | 0.48 | 0.82 | 0.46 | 1.96 | 1.48 | 2.19 | 1.38 | 1.94 | 1.11 |
| 3.65 | 1.02 | 0.63 | 0.94 | 0.38 | 1.26 | 1.29 | 2.59 | 1.45 | 1.81 | 1.79 |
| 3.75 | 0.92 | 0.77 | 0.95 | 0.51 | 1.81 | 0.95 | 2.46 | 1.22 | 1.69 | 2.04 |
| 3.85 | 0.96 | 0.71 | 0.94 | 0.57 | 1.20 | 1.03 | 2.51 | 1.06 | 1.46 | 2.44 |
| 3.95 | 0.95 | 0.89 | 0.97 | 0.65 | 1.28 | 0.71 | 2.21 | 1.17 | 1.42 | 2.52 |
| 4.05 | 0.92 | 0.92 | 1.05 | 0.66 | 1.21 | 0.87 | 2.13 | 1.00 | 1.35 | 2.22 |
| 4.15 | 0.99 | 1.08 | 1.16 | 0.80 | 0.68 | 0.71 | 1.89 | 0.54 | 1.07 | 1.99 |
| 4.25 | 0.95 | 1.02 | 1.10 | 0.84 | 0.73 | 0.72 | 1.50 | 0.81 | 0.98 | 1.94 |
| 4.35 | 0.91 | 1.21 | 1.22 | 0.95 | 0.62 | 0.73 | 1.33 | 0.92 | 0.92 | 1.57 |
| 4.45 | 0.91 | 1.26 | 1.11 | 1.09 | 0.47 | 0.62 | 0.96 | 0.68 | 0.83 | 1.33 |
| 4.55 | 0.89 | 1.34 | 1.17 | 1.13 | 0.59 | 0.59 | 0.85 | 0.71 | 0.74 | 1.20 |
| 4.65 | 0.85 | 1.39 | 1.20 | 1.17 | 0.40 | 0.40 | 0.71 | 1.16 | 0.72 | 1.10 |
| 4.75 | 0.87 | 1.27 | 1.17 | 1.27 | 0.43 | 0.59 | 0.66 | 0.76 | 0.60 | 0.83 |
| 4.85 | 0.90 | 1.35 | 1.11 | 1.38 | 0.65 | 0.66 | 0.52 | 0.79 | 0.70 | 0.87 |
| 4.95 | 0.86 | 1.23 | 1.17 | 1.38 | 0.49 | 0.72 | 0.58 | 0.86 | 0.71 | 0.75 |
| 5.05 | 0.85 | 1.18 | 1.08 | 1.28 | 0.48 | 0.73 | 0.56 | 1.12 | 0.64 | 0.60 |
| 5.15 | 0.89 | 1.13 | 0.96 | 1.30 | 0.51 | 0.89 | 0.58 | 0.70 | 0.74 | 0.56 |
| 5.25 | 0.94 | 1.06 | 1.01 | 1.23 | 0.56 | 0.76 | 0.61 | 1.01 | 0.84 | 0.51 |
| 5.35 | 0.98 | 0.97 | 0.98 | 1.20 | 0.62 | 0.88 | 0.50 | 0.91 | 0.85 | 0.55 |
| 5.45 | 0.97 | 1.06 | 1.09 | 1.17 | 0.74 | 0.94 | 0.57 | 0.77 | 0.91 | 0.60 |
| 5.55 | 0.98 | 0.97 | 0.97 | 1.10 | 0.94 | 0.93 | 0.70 | 0.97 | 0.86 | 0.57 |
| 5.65 | 1.07 | 1.01 | 0.99 | 1.04 | 0.88 | 1.09 | 0.75 | 1.05 | 0.95 | 0.63 |
| 5.75 | 1.06 | 0.97 | 0.98 | 1.02 | 0.96 | 1.02 | 0.85 | 1.06 | 1.00 | 0.66 |
| 5.85 | 1.08 | 0.94 | 0.96 | 0.97 | 1.22 | 1.02 | 0.82 | 0.97 | 1.06 | 0.64 |
| 5.95 | 1.08 | 0.89 | 0.94 | 0.97 | 1.26 | 1.15 | 0.89 | 1.05 | 1.10 | 0.79 |

At 2800 K:

| r (Å) | O–O | O–Sc | O–Pd | O–Th | Sc–Sc | Sc–Pd | Sc–Th | Pd–Pd | Pd–Th | Th–Th |
| --- | --- | --- | --- | --- | --- | --- | --- | --- | --- | --- |
| 1.35 | 0.02 | 0 | 0 | 0 | 0 | 0 | 0 | 0 | 0 | 0 |
| 1.45 | 0.06 | 0 | 0 | 0 | 0 | 0 | 0 | 0 | 0 | 0 |
| 1.55 | 0.03 | 0 | 0 | 0 | 0 | 0 | 0 | 0 | 0 | 0 |
| 1.65 | 0.02 | 0.10 | 0.07 | 0 | 0 | 0 | 0 | 0 | 0 | 0 |
| 1.75 | 0.01 | 0.95 | 0.48 | 0.01 | 0 | 0 | 0 | 0 | 0 | 0 |
| 1.85 | 0 | 2.47 | 1.93 | 0.11 | 0 | 0 | 0 | 0 | 0 | 0 |
| 1.95 | 0.01 | 4.26 | 3.26 | 0.76 | 0 | 0 | 0 | 0 | 0 | 0 |
| 2.05 | 0.03 | 4.55 | 3.16 | 2.08 | 0 | 0 | 0 | 0 | 0 | 0 |
| 2.15 | 0.07 | 3.53 | 2.60 | 3.22 | 0 | 0 | 0 | 0.08 | 0 | 0 |
| 2.25 | 0.15 | 2.50 | 1.94 | 3.64 | 0 | 0.04 | 0 | 0.07 | 0 | 0 |
| 2.35 | 0.39 | 1.74 | 1.27 | 3.47 | 0 | 0.13 | 0 | 0.75 | 0 | 0 |
| 2.45 | 0.65 | 1.30 | 0.82 | 2.79 | 0 | 0.16 | 0 | 1.00 | 0.03 | 0 |
| 2.55 | 0.99 | 0.92 | 0.74 | 2.04 | 0.12 | 0.49 | 0 | 1.32 | 0.19 | 0 |
| 2.65 | 1.20 | 0.75 | 0.61 | 1.62 | 0 | 0.58 | 0 | 1.77 | 0.32 | 0 |
| 2.75 | 1.43 | 0.50 | 0.54 | 1.15 | 0.20 | 1.17 | 0 | 1.58 | 0.50 | 0 |
| 2.85 | 1.57 | 0.59 | 0.53 | 0.90 | 0.42 | 1.15 | 0.03 | 2.04 | 0.63 | 0 |
| 2.95 | 1.65 | 0.41 | 0.56 | 0.69 | 0.99 | 1.32 | 0.04 | 2.07 | 0.92 | 0 |
| 3.05 | 1.58 | 0.43 | 0.58 | 0.53 | 1.73 | 1.51 | 0.27 | 1.73 | 1.23 | 0.01 |
| 3.15 | 1.55 | 0.43 | 0.73 | 0.57 | 2.15 | 1.65 | 0.56 | 1.86 | 1.72 | 0.03 |
| 3.25 | 1.39 | 0.45 | 0.67 | 0.47 | 2.20 | 1.74 | 1.14 | 1.56 | 1.68 | 0.08 |
| 3.35 | 1.33 | 0.48 | 0.66 | 0.48 | 2.21 | 1.47 | 1.61 | 1.53 | 1.84 | 0.30 |
| 3.45 | 1.26 | 0.53 | 0.73 | 0.42 | 2.84 | 1.29 | 1.87 | 1.20 | 2.17 | 0.57 |
| 3.55 | 1.13 | 0.48 | 0.81 | 0.46 | 2.09 | 1.35 | 2.21 | 1.34 | 1.79 | 1.06 |
| 3.65 | 1.08 | 0.57 | 0.81 | 0.51 | 2.40 | 1.11 | 2.34 | 1.35 | 1.65 | 1.54 |
| 3.75 | 1.05 | 0.71 | 0.86 | 0.51 | 1.84 | 1.30 | 2.57 | 1.23 | 1.61 | 1.83 |
| 3.85 | 0.99 | 0.72 | 0.89 | 0.57 | 1.77 | 1.10 | 2.04 | 1.06 | 1.55 | 2.26 |
| 3.95 | 0.98 | 0.82 | 0.97 | 0.64 | 1.42 | 0.91 | 2.06 | 0.84 | 1.42 | 2.31 |
| 4.05 | 0.97 | 0.95 | 1.00 | 0.70 | 1.37 | 0.85 | 1.85 | 1.03 | 1.56 | 2.33 |
| 4.15 | 0.96 | 1.02 | 1.01 | 0.76 | 0.96 | 0.83 | 1.57 | 0.81 | 1.19 | 2.09 |
| 4.25 | 0.94 | 1.04 | 1.04 | 0.85 | 1.02 | 0.95 | 1.36 | 0.81 | 1.05 | 1.85 |
| 4.35 | 0.93 | 1.25 | 1.12 | 0.95 | 0.85 | 0.76 | 1.10 | 0.77 | 0.98 | 1.73 |
| 4.45 | 0.91 | 1.19 | 1.22 | 1.01 | 0.68 | 0.73 | 0.91 | 0.85 | 0.91 | 1.50 |
| 4.55 | 0.88 | 1.28 | 1.14 | 1.07 | 0.65 | 0.54 | 0.91 | 0.69 | 0.77 | 1.18 |
| 4.65 | 0.88 | 1.28 | 1.28 | 1.22 | 0.54 | 0.63 | 0.78 | 0.78 | 0.80 | 1.26 |
| 4.75 | 0.86 | 1.29 | 1.10 | 1.22 | 0.50 | 0.55 | 0.77 | 0.73 | 0.69 | 1.04 |
| 4.85 | 0.93 | 1.28 | 1.21 | 1.25 | 0.45 | 0.62 | 0.65 | 0.65 | 0.67 | 0.75 |
| 4.95 | 0.84 | 1.19 | 1.18 | 1.26 | 0.63 | 0.73 | 0.69 | 0.96 | 0.74 | 0.64 |
| 5.05 | 0.88 | 1.15 | 1.12 | 1.30 | 0.49 | 0.87 | 0.58 | 0.66 | 0.67 | 0.74 |
| 5.15 | 0.87 | 1.15 | 1.05 | 1.26 | 0.61 | 0.74 | 0.57 | 0.74 | 0.76 | 0.65 |
| 5.25 | 0.94 | 1.15 | 1.01 | 1.20 | 0.53 | 0.93 | 0.59 | 0.72 | 0.78 | 0.63 |
| 5.35 | 0.95 | 1.04 | 1.05 | 1.19 | 0.67 | 0.87 | 0.67 | 1.02 | 0.81 | 0.61 |
| 5.45 | 0.96 | 1.10 | 1.07 | 1.14 | 0.76 | 0.82 | 0.68 | 0.87 | 0.86 | 0.73 |
| 5.55 | 0.95 | 1.03 | 0.99 | 1.16 | 0.71 | 0.89 | 0.72 | 1.01 | 0.82 | 0.62 |
| 5.65 | 1.03 | 0.99 | 0.99 | 1.08 | 0.75 | 0.84 | 0.73 | 0.89 | 0.88 | 0.65 |
| 5.75 | 1.02 | 1.00 | 0.94 | 1.03 | 0.95 | 1.16 | 0.88 | 0.99 | 0.97 | 0.63 |
| 5.85 | 1.08 | 0.92 | 0.98 | 0.99 | 0.91 | 1.16 | 0.95 | 0.94 | 0.92 | 0.70 |
| 5.95 | 1.07 | 0.93 | 0.93 | 0.96 | 1.18 | 1.09 | 0.93 | 0.86 | 1.03 | 0.85 |

At 3150 K:

| r (Å) | O–O | O–Sc | O–Pd | O–Th | Sc–Sc | Sc–Pd | Sc–Th | Pd–Pd | Pd–Th | Th–Th |
| --- | --- | --- | --- | --- | --- | --- | --- | --- | --- | --- |
| 1.25 | 0.01 | 0 | 0 | 0 | 0 | 0 | 0 | 0 | 0 | 0 |
| 1.35 | 0.04 | 0 | 0 | 0 | 0 | 0 | 0 | 0 | 0 | 0 |
| 1.45 | 0.08 | 0 | 0 | 0 | 0 | 0 | 0 | 0 | 0 | 0 |
| 1.55 | 0.06 | 0 | 0 | 0 | 0 | 0 | 0 | 0 | 0 | 0 |
| 1.65 | 0.03 | 0.08 | 0.06 | 0 | 0 | 0 | 0 | 0 | 0 | 0 |
| 1.75 | 0.01 | 1.09 | 0.53 | 0 | 0 | 0 | 0 | 0 | 0 | 0 |
| 1.85 | 0.02 | 2.96 | 1.92 | 0.15 | 0 | 0 | 0 | 0 | 0 | 0 |
| 1.95 | 0.02 | 4.14 | 2.96 | 0.82 | 0 | 0 | 0 | 0 | 0 | 0 |
| 2.05 | 0.04 | 4.18 | 3.09 | 2.24 | 0 | 0 | 0 | 0 | 0 | 0 |
| 2.15 | 0.08 | 3.63 | 2.45 | 3.36 | 0 | 0.04 | 0 | 0.08 | 0 | 0 |
| 2.25 | 0.21 | 2.40 | 1.68 | 3.53 | 0 | 0 | 0 | 0.08 | 0 | 0 |
| 2.35 | 0.41 | 1.84 | 1.24 | 3.14 | 0.07 | 0.17 | 0 | 0.95 | 0 | 0 |
| 2.45 | 0.61 | 1.16 | 0.99 | 2.68 | 0 | 0.34 | 0 | 1.25 | 0.06 | 0 |
| 2.55 | 0.95 | 0.86 | 0.81 | 2.12 | 0 | 0.40 | 0 | 2.60 | 0.20 | 0 |
| 2.65 | 1.23 | 0.77 | 0.63 | 1.47 | 0.05 | 0.62 | 0 | 1.83 | 0.21 | 0 |
| 2.75 | 1.48 | 0.62 | 0.64 | 1.11 | 0.40 | 0.63 | 0.01 | 2.15 | 0.48 | 0 |
| 2.85 | 1.54 | 0.55 | 0.52 | 0.92 | 0.74 | 1.02 | 0.05 | 2.05 | 0.88 | 0 |
| 2.95 | 1.59 | 0.41 | 0.62 | 0.72 | 0.99 | 1.18 | 0.14 | 2.07 | 1.18 | 0 |
| 3.05 | 1.55 | 0.47 | 0.63 | 0.59 | 1.55 | 1.36 | 0.52 | 1.86 | 1.20 | 0.04 |
| 3.15 | 1.49 | 0.44 | 0.65 | 0.57 | 1.44 | 1.26 | 0.76 | 2.24 | 1.58 | 0.04 |
| 3.25 | 1.39 | 0.52 | 0.69 | 0.51 | 1.86 | 1.55 | 1.11 | 1.97 | 1.72 | 0.09 |
| 3.35 | 1.31 | 0.41 | 0.72 | 0.50 | 2.32 | 1.16 | 1.81 | 1.71 | 1.91 | 0.33 |
| 3.45 | 1.22 | 0.53 | 0.75 | 0.47 | 1.87 | 1.28 | 2.09 | 1.45 | 1.86 | 0.63 |
| 3.55 | 1.18 | 0.57 | 0.83 | 0.49 | 2.16 | 1.41 | 2.17 | 1.46 | 1.75 | 1.07 |
| 3.65 | 1.06 | 0.61 | 0.85 | 0.49 | 1.81 | 1.29 | 2.34 | 1.44 | 1.71 | 1.51 |
| 3.75 | 1.05 | 0.70 | 0.83 | 0.55 | 1.47 | 1.02 | 2.50 | 1.45 | 1.72 | 1.78 |
| 3.85 | 1.00 | 0.76 | 0.81 | 0.55 | 1.40 | 1.22 | 2.17 | 1.07 | 1.70 | 1.93 |
| 3.95 | 1.01 | 0.79 | 1.04 | 0.64 | 1.43 | 0.99 | 2.04 | 1.04 | 1.29 | 2.07 |
| 4.05 | 0.95 | 0.91 | 1.05 | 0.70 | 1.38 | 0.79 | 1.70 | 1.01 | 1.29 | 2.06 |
| 4.15 | 0.98 | 0.95 | 1.01 | 0.77 | 1.01 | 0.78 | 1.60 | 0.94 | 1.18 | 1.92 |
| 4.25 | 0.98 | 1.05 | 1.10 | 0.87 | 0.90 | 0.91 | 1.39 | 0.65 | 1.06 | 1.93 |
| 4.35 | 0.94 | 1.22 | 1.12 | 0.95 | 0.87 | 0.65 | 1.20 | 0.84 | 0.98 | 1.71 |
| 4.45 | 0.94 | 1.26 | 1.11 | 1.04 | 0.76 | 0.74 | 1.01 | 0.72 | 0.84 | 1.55 |
| 4.55 | 0.90 | 1.24 | 1.12 | 1.10 | 0.47 | 0.58 | 1.02 | 0.73 | 0.74 | 1.27 |
| 4.65 | 0.86 | 1.25 | 1.06 | 1.15 | 0.39 | 0.66 | 0.80 | 0.80 | 0.76 | 1.06 |
| 4.75 | 0.86 | 1.26 | 1.16 | 1.22 | 0.65 | 0.66 | 0.74 | 0.74 | 0.63 | 1.02 |
| 4.85 | 0.87 | 1.29 | 1.13 | 1.27 | 0.64 | 0.70 | 0.65 | 0.70 | 0.73 | 0.93 |
| 4.95 | 0.86 | 1.27 | 1.14 | 1.28 | 0.69 | 0.65 | 0.65 | 0.77 | 0.75 | 0.82 |
| 5.05 | 0.89 | 1.14 | 1.05 | 1.28 | 0.43 | 0.73 | 0.63 | 0.87 | 0.72 | 0.84 |
| 5.15 | 0.89 | 1.22 | 1.08 | 1.21 | 0.74 | 0.85 | 0.61 | 1.00 | 0.75 | 0.62 |
| 5.25 | 0.91 | 1.09 | 1.06 | 1.21 | 0.85 | 0.86 | 0.61 | 0.88 | 0.87 | 0.71 |
| 5.35 | 0.92 | 1.10 | 1.04 | 1.18 | 0.80 | 0.83 | 0.61 | 0.86 | 0.85 | 0.68 |
| 5.45 | 1.00 | 1.08 | 1.02 | 1.16 | 0.90 | 0.82 | 0.62 | 0.89 | 0.80 | 0.64 |
| 5.55 | 1.01 | 1.00 | 1.04 | 1.13 | 0.92 | 0.93 | 0.75 | 1.22 | 0.86 | 0.73 |
| 5.65 | 0.99 | 1.05 | 0.97 | 1.04 | 0.82 | 0.93 | 0.83 | 1.00 | 0.83 | 0.74 |
| 5.75 | 1.05 | 0.93 | 0.99 | 1.08 | 0.79 | 1.09 | 0.75 | 1.30 | 0.93 | 0.71 |
| 5.85 | 1.05 | 0.97 | 0.98 | 0.99 | 0.95 | 1.05 | 0.84 | 0.97 | 1.00 | 0.86 |
| 5.95 | 1.03 | 0.93 | 0.97 | 0.98 | 1.05 | 1.14 | 0.93 | 1.09 | 0.97 | 0.80 |

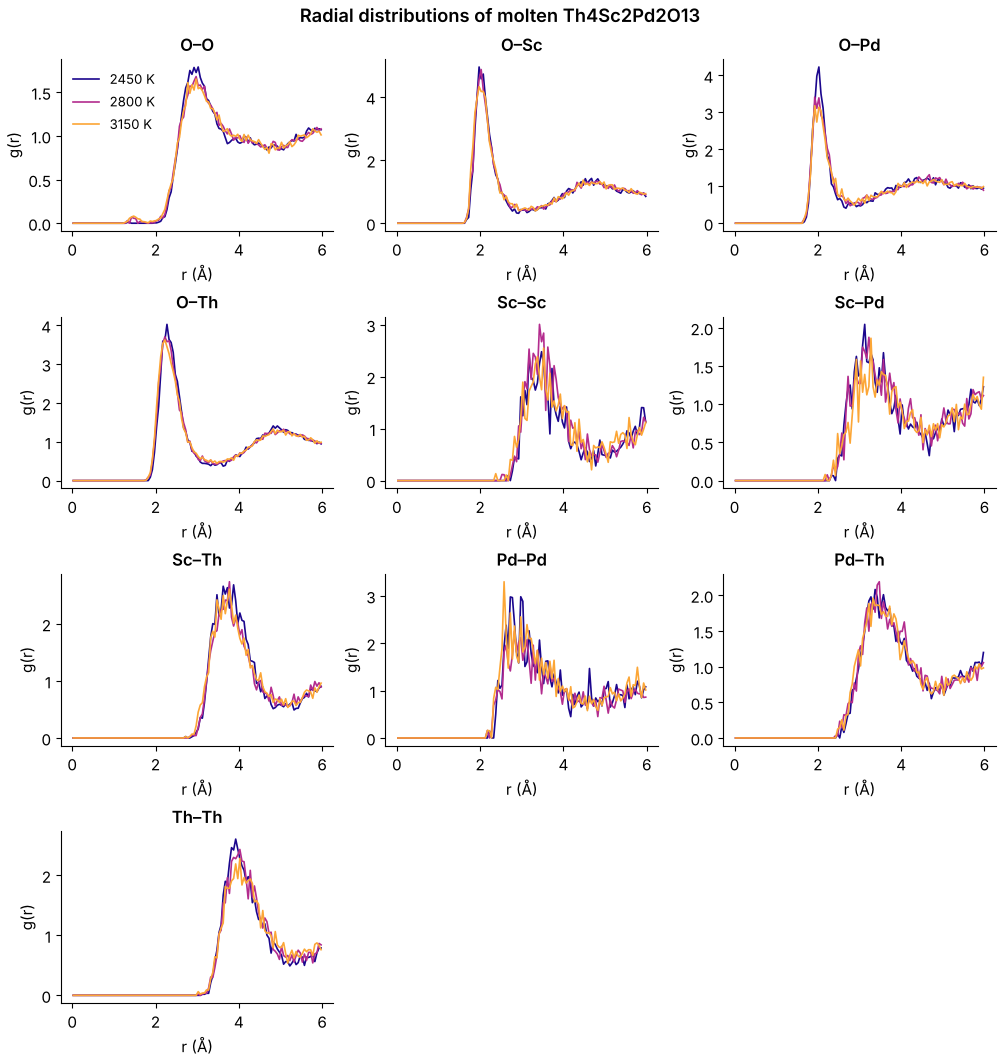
The radial distribution of each pair of elements in molten Th4Sc2Pd2O13, at 2450, 2800 and 3150 K.

The number of neighbours is the integral of 4πr²ρ g(r) out to the minimum after the first peak, on the finer steps. A peak under 0.8 doesn't count, and a pair is left out unless g(r), smoothed, then falls to under 1 and under 0.6 of the peak within the range gathered.

| T (K) | Pair | Peak (Å) | Height | Minimum (Å) | Of the second round the first | Of the first round the second |
| --- | --- | --- | --- | --- | --- | --- |
| 2450 | O–O | 3.03 | 1.8 | 5.05 | 19.38 | 19.38 |
| 2800 | O–O | 2.98 | 1.7 | 5.00 | 18.00 | 18.00 |
| 3150 | O–O | 2.98 | 1.7 | 4.70 | 15.13 | 15.13 |
| 2450 | O–Sc | 1.98 | 5.0 | 2.95 | 0.83 | 5.38 |
| 2800 | O–Sc | 2.02 | 4.9 | 3.05 | 0.84 | 5.45 |
| 3150 | O–Sc | 1.98 | 4.3 | 3.05 | 0.83 | 5.42 |
| 2450 | O–Pd | 2.02 | 4.2 | 2.70 | 0.57 | 3.70 |
| 2800 | O–Pd | 1.93 | 3.4 | 2.80 | 0.57 | 3.71 |
| 3150 | O–Pd | 1.93 | 3.2 | 2.90 | 0.59 | 3.83 |
| 2450 | O–Th | 2.27 | 4.0 | 3.35 | 2.15 | 6.99 |
| 2800 | O–Th | 2.23 | 3.7 | 3.50 | 2.17 | 7.05 |
| 3150 | O–Th | 2.23 | 3.6 | 3.50 | 2.16 | 7.02 |
| 2450 | Sc–Sc | 3.48 | 2.5 | 4.70 | 2.28 | 2.28 |
| 2800 | Sc–Sc | 3.43 | 3.0 | 4.80 | 2.75 | 2.75 |
| 3150 | Sc–Sc | 3.38 | 2.4 | 4.70 | 2.36 | 2.36 |
| 2450 | Sc–Pd | 3.12 | 2.0 | 4.70 | 2.11 | 2.11 |
| 2800 | Sc–Pd | 3.23 | 1.9 | 4.75 | 2.15 | 2.15 |
| 3150 | Sc–Pd | 3.28 | 1.9 | 4.65 | 1.92 | 1.92 |
| 2450 | Sc–Th | 3.62 | 2.7 | 5.40 | 7.58 | 3.79 |
| 2800 | Sc–Th | 3.78 | 2.7 | 5.20 | 6.41 | 3.20 |
| 3150 | Sc–Th | 3.78 | 2.6 | 5.20 | 6.60 | 3.30 |
| 2450 | Pd–Pd | 2.73 | 3.0 | 4.20 | 2.23 | 2.23 |
| 2800 | Pd–Pd | 2.83 | 2.3 | 4.85 | 2.62 | 2.62 |
| 3150 | Pd–Pd | 2.58 | 3.3 | 4.60 | 2.60 | 2.60 |
| 2450 | Pd–Th | 3.38 | 2.1 | 4.75 | 5.26 | 2.63 |
| 2800 | Pd–Th | 3.48 | 2.2 | 4.85 | 5.42 | 2.71 |
| 3150 | Pd–Th | 3.33 | 2.0 | 4.80 | 5.18 | 2.59 |
| 2450 | Th–Th | 3.93 | 2.6 | 5.25 | 6.79 | 6.79 |
| 2800 | Th–Th | 4.03 | 2.4 | 5.25 | 6.53 | 6.53 |
| 3150 | Th–Th | 4.03 | 2.3 | 5.25 | 6.42 | 6.42 |

The same integral, out to about a covalent bond's length, shows bonds between elements that were given negative nominal charges, which those charges don't allow for. The crystal's are counted for as many atoms. All runs began from one melt, so any beyond the crystal's may have formed while that was made.

| T (K) | Pair | Within (Å) | Bonds in the box |
| --- | --- | --- | --- |
| crystal at rest | O–O | 1.70 | 0.0 |
| 3150 | O–O | 1.70 | 0.8 |

## Diffusion

The mean squared displacement of O, in Å²:

| Time (ps) | 2450 K | 2800 K | 3150 K |
| --- | --- | --- | --- |
| 0.1 | 0.66 | 0.92 | 1.05 |
| 0.2 | 1.02 | 1.54 | 1.81 |
| 0.3 | 1.35 | 2.14 | 2.53 |
| 0.5 | 1.93 | 3.33 | 3.93 |
| 0.7 | 2.48 | 4.51 | 5.31 |
| 1.1 | 3.55 | 6.80 | 7.97 |
| 1.7 | 5.09 | 10.34 | 12.05 |
| 2.5 | 7.08 | 15.11 | 17.41 |
| 3.8 | 10.31 | 22.74 | 26.05 |
| 5.0 | 13.39 | 29.52 | 34.00 |
| 6.2 | 16.38 | 36.17 | 42.48 |
| 7.5 | 19.87 | 44.34 | 50.85 |
| 8.8 | 23.47 | 52.42 | 59.37 |
| 10.0 | 26.86 | 59.63 | 68.53 |

The mean squared displacement of Sc, in Å²:

| Time (ps) | 2450 K | 2800 K | 3150 K |
| --- | --- | --- | --- |
| 0.1 | 0.38 | 0.49 | 0.56 |
| 0.2 | 0.58 | 0.83 | 0.97 |
| 0.3 | 0.76 | 1.15 | 1.37 |
| 0.5 | 1.06 | 1.75 | 2.09 |
| 0.7 | 1.33 | 2.31 | 2.71 |
| 1.1 | 1.89 | 3.40 | 3.94 |
| 1.7 | 2.71 | 4.92 | 5.82 |
| 2.5 | 3.65 | 6.68 | 8.34 |
| 3.8 | 5.00 | 8.89 | 12.46 |
| 5.0 | 6.46 | 10.65 | 16.07 |
| 6.2 | 7.83 | 12.40 | 19.63 |
| 7.5 | 9.23 | 14.87 | 23.65 |
| 8.8 | 10.81 | 17.93 | 29.53 |
| 10.0 | 12.18 | 19.23 | 33.40 |

The mean squared displacement of Pd, in Å²:

| Time (ps) | 2450 K | 2800 K | 3150 K |
| --- | --- | --- | --- |
| 0.1 | 0.35 | 0.45 | 0.49 |
| 0.2 | 0.77 | 1.06 | 1.21 |
| 0.3 | 1.07 | 1.58 | 1.82 |
| 0.5 | 1.59 | 2.55 | 2.89 |
| 0.7 | 2.11 | 3.46 | 3.91 |
| 1.1 | 3.08 | 5.23 | 5.98 |
| 1.7 | 4.50 | 7.75 | 9.18 |
| 2.5 | 6.40 | 10.92 | 13.12 |
| 3.8 | 9.98 | 15.34 | 19.15 |
| 5.0 | 13.22 | 19.54 | 24.72 |
| 6.2 | 16.07 | 23.77 | 29.96 |
| 7.5 | 19.04 | 27.00 | 36.18 |
| 8.8 | 21.85 | 30.80 | 42.43 |
| 10.0 | 23.87 | 33.42 | 49.50 |

The mean squared displacement of Th, in Å²:

| Time (ps) | 2450 K | 2800 K | 3150 K |
| --- | --- | --- | --- |
| 0.1 | 0.18 | 0.22 | 0.24 |
| 0.2 | 0.42 | 0.56 | 0.63 |
| 0.3 | 0.59 | 0.85 | 0.97 |
| 0.5 | 0.84 | 1.34 | 1.53 |
| 0.7 | 1.07 | 1.75 | 2.03 |
| 1.1 | 1.51 | 2.59 | 2.93 |
| 1.7 | 2.15 | 3.88 | 4.16 |
| 2.5 | 3.03 | 5.59 | 5.65 |
| 3.8 | 4.39 | 8.15 | 8.06 |
| 5.0 | 5.83 | 10.37 | 9.98 |
| 6.2 | 7.28 | 13.03 | 11.59 |
| 7.5 | 8.79 | 15.59 | 13.82 |
| 8.8 | 10.38 | 18.22 | 16.34 |
| 10.0 | 12.19 | 19.49 | 18.36 |

D is a sixth of the slope between a tenth and four tenths of the run, with an error from resampling the atoms. The table has it in 10⁻⁵ cm²/s, which is a tenth of an Å²/ps.

| Element | 2450 K | 2800 K | 3150 K |
| --- | --- | --- | --- |
| O | 4.39 ± 0.34 | 9.89 ± 0.75 | 11.28 ± 1.00 |
| Sc | 1.90 ± 0.43 | 2.86 ± 0.44 | 5.57 ± 1.09 |
| Pd | 3.90 ± 0.48 | 5.04 ± 0.81 | 7.96 ± 1.47 |
| Th | 2.02 ± 0.22 | 3.19 ± 0.51 | 2.79 ± 0.38 |

## Ionic conductivity

If the ions moved independently with their nominal charges, σ would be Σ N q² D / (V kT), which is 16.02 S/cm when q is in e, D in Å²/ps, V in Å³ and kT in eV. At 2450 K that is 16.02 × (78 × 2² × 0.4389 + 12 × 3² × 0.1903 + 12 × 2² × 0.3903 + 24 × 4² × 0.2020)/(2033 × 0.2111) = 9.47 S/cm. Ions that are bound in a complex move together and carry less. So the second value uses the growth of the squared total dipole, Σ q r, between 1 and 3 ps, in the place of 6 t Σ N q² D. Its error is from five blocks.

| T (K) | Independent (S/cm) | Dipole's growth over 6 t V (e²/Å ps) | Together (S/cm) |
| --- | --- | --- | --- |
| 2450 | 9.47 ± 0.54 | 4.49e-2 ± 1.41e-2 | 3.41 ± 1.07 |
| 2800 | 15.10 ± 0.96 | 2.19e-1 ± 4.57e-2 | 14.56 ± 3.03 |
| 3150 | 15.30 ± 1.02 | 2.90e-1 ± 8.42e-2 | 17.13 ± 4.97 |

## Viscosity

The viscosity is V/kT times the integral of a shear stress's correlation with itself. Five independent shear stresses were followed, each in two halves of the run, and the error is the standard error of those ten. The table has the integral in mPa s against its upper limit.

| Limit (ps) | 2450 K | 2800 K | 3150 K |
| --- | --- | --- | --- |
| 0.2 | 3.58 ± 0.33 | 2.93 ± 0.19 | 2.32 ± 0.12 |
| 0.4 | 4.55 ± 0.68 | 3.53 ± 0.44 | 2.44 ± 0.23 |
| 0.6 | 4.96 ± 0.99 | 4.13 ± 0.60 | 2.48 ± 0.37 |
| 0.8 | 5.24 ± 1.23 | 4.26 ± 0.72 | 2.51 ± 0.42 |
| 1.0 | 5.87 ± 1.43 | 4.11 ± 0.79 | 2.60 ± 0.41 |
| 1.2 | 6.45 ± 1.60 | 3.77 ± 0.80 | 2.67 ± 0.44 |
| 1.4 | 7.10 ± 1.77 | 3.63 ± 0.94 | 2.51 ± 0.47 |
| 1.6 | 7.54 ± 1.91 | 3.71 ± 0.99 | 2.38 ± 0.45 |
| 1.8 | 7.98 ± 2.07 | 3.98 ± 1.12 | 2.33 ± 0.48 |
| 2.0 | 8.06 ± 2.06 | 4.02 ± 1.27 | 2.26 ± 0.56 |
| 2.2 | 8.22 ± 2.11 | 4.30 ± 1.43 | 2.05 ± 0.54 |
| 2.4 | 8.41 ± 2.03 | 4.52 ± 1.53 | 1.86 ± 0.63 |
| 2.6 | 7.91 ± 1.87 | 4.45 ± 1.66 | 1.69 ± 0.71 |
| 2.8 | 7.60 ± 1.70 | 4.51 ± 1.68 | 1.94 ± 0.80 |
| 3.0 | 7.45 ± 1.72 | 4.45 ± 1.71 | 2.10 ± 0.89 |
| 3.2 | 7.41 ± 1.78 | 4.25 ± 1.61 | 2.06 ± 0.84 |
| 3.4 | 7.66 ± 1.81 | 4.25 ± 1.63 | 1.81 ± 0.77 |
| 3.6 | 7.58 ± 1.85 | 4.20 ± 1.66 | 1.99 ± 0.80 |
| 3.8 | 7.31 ± 1.79 | 4.36 ± 1.64 | 2.47 ± 0.84 |
| 4.0 | 6.87 ± 1.81 | 4.27 ± 1.73 | 2.41 ± 0.81 |

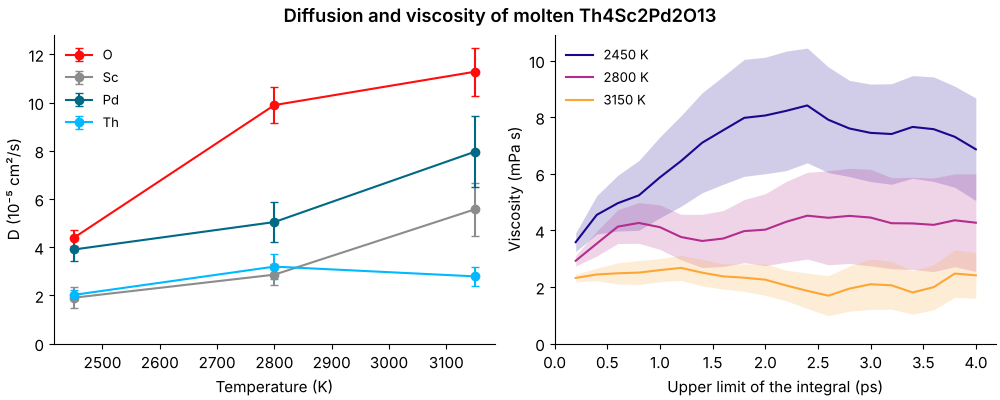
Each element's diffusion coefficient in molten Th4Sc2Pd2O13 against temperature (left), and the Green–Kubo integral of its shear stress with its standard error (right). Its noise grows with the limit, so a viscosity is read from the first stretch that rises by under 15%, if there is one, and leaves out any later drift.

Noise grows with the limit, so the value taken is the mean over the first stretch, from 0.6, 1, 1.4 or 2 ps to twice that, in which the integral rises by under 15%. Half that stretch's change is added to its error in quadrature. Failing such a stretch the last is used, and gives only a lower limit if the rise is larger than the error. At 2450 K it is 7.85 ± 1.95 mPa s, from 1.4 to 2.8 ps. At 2800 K it is 4.07 ± 0.75 mPa s, from 0.6 to 1.2 ps. At 3150 K it is 2.57 ± 0.42 mPa s, from 0.6 to 1.2 ps.
